# Piezoelectricity, polarisation and second harmonics: TaVCu18As3PO24, polymorph S51

The nominal charges in TaVCu18As3PO24 are Ta +5, V +5, Cu +1, As +5, P +5 and O -2.

## Strained cells

The point group 1 has no inversion centre, so a strain can polarise the crystal. The relaxed cell was strained in each of the six ways, in both senses, with the atoms held at their fractional places. Each cell gave its polarisation as a Berry phase, its stress and its forces, in r²SCAN+rVV10 in our DFT code, on a mesh of 6×6×5 k-points. Shears are engineering strains, and a positive stress is a tension. The phases are along the cell's three vectors, in cycles, and only their changes mean anything. For each cell our DFT code printed the axis, the mesh, and the electronic, ionic and total phases, and returned the stress in GPa, as xx, yy, zz, yz, xz and xy, and the forces in eV/Å:

```
strain xx +1%
b1 6×6×5 -0.24907783 265.26509736 265.01601953
b2 6×6×5 -0.81896786 271.83349595 271.01452809
b3 6×6×5 0.21685089 268.29790943 268.51476031
stress 2.6256 0.7469 1.4063 -0.0207 0.0782 0.1886
O1 -0.00694 0.05126 0.00151
O2 -0.33278 -0.12115 0.05120
O3 -0.01439 -0.02715 -0.00271
O4 -0.01156 0.01920 0.00000
O5 0.32736 0.12292 -0.05604
O6 0.03379 -0.02625 -0.00881
O7 -0.08680 0.02790 -0.05657
O8 0.07837 -0.02373 0.05278
O9 0.01277 -0.02232 0.00885
O10 -0.32892 -0.10525 0.10529
O11 -0.01015 0.03120 -0.00072
O12 0.42046 0.14980 -0.07090
O13 -0.08355 0.03096 0.02423
O14 0.03655 -0.07898 -0.02079
O15 -0.15440 0.03668 -0.09896
O16 0.10416 -0.06933 0.10237
O17 -0.00330 -0.02014 -0.00069
O18 -0.29330 -0.12627 0.06466
O19 -0.02321 0.01124 -0.00286
O20 0.25993 0.09819 -0.08112
O21 -0.03387 0.05847 0.00346
O22 0.04279 -0.03252 0.00559
O23 -0.09695 0.05180 -0.07198
O24 0.09624 -0.04020 0.07030
P1 -0.20914 -0.20502 0.04002
V1 -0.16016 -0.13802 0.05630
Cu1 0.03118 0.01131 0.00557
Cu2 0.02152 -0.02053 0.01155
Cu3 -0.02937 -0.00683 -0.01468
Cu4 -0.00502 0.01485 -0.01097
Cu5 0.00494 -0.00269 0.00739
Cu6 -0.00104 0.00715 0.00034
Cu7 0.01699 -0.00133 0.01399
Cu8 0.02547 -0.01884 0.00593
Cu9 -0.00740 -0.01674 0.00959
Cu10 -0.02412 0.02489 0.00026
Cu11 -0.01844 -0.00178 0.00686
Cu12 -0.00468 -0.00306 0.00093
Cu13 -0.00107 0.01649 -0.00828
Cu14 0.02479 -0.02432 0.00022
Cu15 -0.01153 -0.00360 -0.01520
Cu16 -0.02801 0.01914 0.00284
Cu17 0.00793 -0.00249 -0.00730
Cu18 0.01038 -0.00262 -0.00008
As1 -0.22066 -0.17998 0.02288
As2 0.23238 0.17672 -0.01103
As3 0.19120 0.18938 -0.04826
Ta1 0.22153 0.17153 -0.08699

strain xx -1%
b1 6×6×5 -0.24983161 265.26509736 265.01526576
b2 6×6×5 -0.82127721 271.83349595 271.01221874
b3 6×6×5 0.21685359 268.29790943 268.51476301
stress -2.8347 -0.7897 -1.4798 0.0350 -0.0641 -0.2404
O1 0.01051 -0.05607 -0.00502
O2 0.37799 0.13998 -0.05306
O3 0.01166 0.03262 0.00563
O4 0.00931 -0.01120 0.00332
O5 -0.37195 -0.14086 0.05853
O6 -0.03056 0.03052 0.01343
O7 0.09181 -0.03223 0.06990
O8 -0.08273 0.02755 -0.06556
O9 -0.01073 0.01447 -0.01299
O10 0.36535 0.11627 -0.11474
O11 0.00533 -0.03602 -0.00335
O12 -0.45973 -0.16695 0.07450
O13 0.07829 -0.03112 -0.02292
O14 -0.02889 0.08370 0.02050
O15 0.15572 -0.03675 0.10482
O16 -0.10464 0.07453 -0.11366
O17 0.00677 0.01262 -0.00246
O18 0.33478 0.14430 -0.06859
O19 0.02159 -0.01336 0.00663
O20 -0.29039 -0.10768 0.08702
O21 0.02605 -0.06273 -0.00289
O22 -0.04103 0.03615 -0.00055
O23 0.09872 -0.05756 0.08307
O24 -0.09932 0.04255 -0.08327
P1 0.24235 0.22490 -0.04453
V1 0.18590 0.15088 -0.06419
Cu1 -0.03144 -0.01157 -0.00696
Cu2 -0.02507 0.02135 -0.01170
Cu3 0.02957 0.00706 0.01506
Cu4 0.00680 -0.01566 0.01098
Cu5 -0.00405 0.00273 -0.00831
Cu6 0.00040 -0.00654 -0.00044
Cu7 -0.01606 0.00158 -0.01344
Cu8 -0.02880 0.01991 -0.00663
Cu9 0.00723 0.01698 -0.00989
Cu10 0.02615 -0.02501 0.00025
Cu11 0.01888 0.00184 -0.00701
Cu12 0.00648 0.00271 0.00001
Cu13 0.00192 -0.01725 0.00921
Cu14 -0.02671 0.02486 -0.00026
Cu15 0.01086 0.00365 0.01530
Cu16 0.02979 -0.02058 -0.00188
Cu17 -0.00752 0.00331 0.00731
Cu18 -0.01103 0.00163 -0.00007
As1 0.25397 0.19622 -0.02711
As2 -0.26718 -0.19341 0.01487
As3 -0.22156 -0.20641 0.05387
Ta1 -0.25476 -0.18590 0.09726

strain yy +1%
b1 6×6×5 -0.24957076 265.26509736 265.01552661
b2 6×6×5 -0.82075239 271.83349595 271.01274356
b3 6×6×5 0.21656822 268.29790943 268.51447765
stress 0.7515 2.5486 1.1547 0.0706 -0.0861 -0.1514
O1 0.04586 0.42635 -0.10414
O2 -0.03546 -0.03723 0.00789
O3 -0.03852 -0.33842 0.08796
O4 -0.02526 -0.39491 0.04993
O5 0.03071 0.05018 -0.00812
O6 0.02551 -0.04282 -0.02293
O7 -0.00656 -0.01053 0.03671
O8 0.01195 -0.01327 -0.02539
O9 0.01200 0.39112 -0.06419
O10 -0.08060 -0.04186 -0.01490
O11 -0.02870 0.04678 0.02324
O12 0.05015 0.09523 0.00171
O13 -0.04131 0.09900 0.05149
O14 0.07023 -0.04337 -0.07242
O15 -0.03168 0.07383 0.00562
O16 0.05595 -0.00420 -0.00461
O17 0.02149 0.39679 -0.04780
O18 -0.03630 -0.05559 -0.00777
O19 -0.01254 -0.53186 0.07171
O20 0.04840 0.05347 0.01973
O21 -0.05609 0.04822 0.04792
O22 0.02836 -0.04611 -0.03174
O23 -0.04120 0.01133 0.01707
O24 0.02245 -0.03489 -0.02642
P1 -0.00201 0.33090 -0.03662
V1 0.04826 0.26531 -0.04347
Cu1 -0.03141 0.00123 0.00900
Cu2 -0.01639 0.01229 0.01918
Cu3 0.03251 -0.00187 -0.01736
Cu4 0.01800 -0.01320 -0.01749
Cu5 0.00456 -0.00227 0.00269
Cu6 -0.00637 0.02189 -0.00711
Cu7 -0.02846 -0.00688 0.01465
Cu8 -0.01162 0.02422 0.01106
Cu9 0.03784 -0.00950 -0.01140
Cu10 -0.00546 -0.00789 0.00093
Cu11 -0.00704 0.00056 0.00388
Cu12 0.00685 -0.00898 0.00552
Cu13 -0.03120 0.00101 0.00876
Cu14 0.00299 0.00959 -0.00039
Cu15 0.03627 -0.00186 -0.01429
Cu16 0.00627 -0.03205 -0.00481
Cu17 0.00011 0.00278 -0.00394
Cu18 0.00441 -0.00950 -0.00255
As1 0.00972 0.31931 -0.00917
As2 -0.00789 -0.32493 0.00375
As3 0.00912 -0.30029 0.04339
Ta1 -0.05793 -0.36711 0.05525

strain yy -1%
b1 6×6×5 -0.24930220 265.26509736 265.01579516
b2 6×6×5 -0.81952742 271.83349595 271.01396853
b3 6×6×5 0.21703109 268.29790943 268.51494051
stress -0.7849 -2.7910 -1.2048 -0.0475 0.0935 0.1586
O1 -0.05019 -0.47653 0.11210
O2 0.04585 0.03903 -0.00483
O3 0.04137 0.38065 -0.09472
O4 0.02733 0.45619 -0.05362
O5 -0.04062 -0.05194 0.00492
O6 -0.03003 0.04524 0.03292
O7 0.00878 0.01552 -0.03284
O8 -0.01450 0.01041 0.02051
O9 -0.01192 -0.45041 0.06798
O10 0.08745 0.03945 0.01690
O11 0.03434 -0.04947 -0.03353
O12 -0.05183 -0.09478 -0.00489
O13 0.04281 -0.09945 -0.05537
O14 -0.07422 0.04063 0.08097
O15 0.03125 -0.07232 -0.00656
O16 -0.05619 -0.00339 0.00547
O17 -0.02308 -0.45766 0.05080
O18 0.04697 0.05743 0.01024
O19 0.01288 0.59049 -0.07663
O20 -0.05507 -0.05136 -0.02270
O21 0.05882 -0.04655 -0.05541
O22 -0.03285 0.04783 0.04236
O23 0.04245 -0.00576 -0.01640
O24 -0.02645 0.03403 0.01956
P1 0.00017 -0.38470 0.04427
V1 -0.05198 -0.30362 0.04917
Cu1 0.03384 -0.00229 -0.00932
Cu2 0.01610 -0.01214 -0.02057
Cu3 -0.03485 0.00398 0.01721
Cu4 -0.01762 0.01299 0.01845
Cu5 -0.00428 0.00206 -0.00313
Cu6 0.00689 -0.02273 0.00848
Cu7 0.03055 0.00596 -0.01369
Cu8 0.01121 -0.02316 -0.01208
Cu9 -0.03932 0.01143 0.01270
Cu10 0.00559 0.00711 -0.00105
Cu11 0.00670 -0.00094 -0.00316
Cu12 -0.00691 0.00834 -0.00582
Cu13 0.03282 -0.00341 -0.00938
Cu14 -0.00379 -0.00851 0.00050
Cu15 -0.03863 0.00406 0.01364
Cu16 -0.00680 0.03104 0.00696
Cu17 -0.00009 -0.00314 0.00310
Cu18 -0.00432 0.00903 0.00284
As1 -0.01139 -0.36858 0.01483
As2 0.00848 0.37366 -0.00798
As3 -0.00946 0.34787 -0.04951
Ta1 0.06375 0.41842 -0.06366

strain zz +1%
b1 6×6×5 -0.25038726 265.26509736 265.01471010
b2 6×6×5 -0.81950926 271.83349595 271.01398669
b3 6×6×5 0.21682569 268.29790943 268.51473512
stress 1.3965 1.1425 3.0867 0.1688 0.0594 -0.3251
O1 0.02647 0.05363 -0.10409
O2 0.01913 -0.00221 0.06973
O3 -0.02542 -0.03361 0.08844
O4 -0.00202 0.03491 0.06794
O5 -0.01957 0.00266 -0.07225
O6 0.07723 -0.07978 -0.15210
O7 -0.10878 0.05911 -0.13788
O8 0.09985 -0.05381 0.13254
O9 0.01160 -0.02167 -0.07567
O10 -0.05188 -0.04223 0.08187
O11 -0.08221 0.08763 0.16539
O12 -0.01547 -0.00986 -0.06308
O13 -0.10536 0.09795 0.24274
O14 0.13008 -0.11964 -0.15344
O15 -0.14823 0.06961 -0.23800
O16 0.15056 -0.09195 0.13925
O17 0.00113 -0.03297 -0.06388
O18 0.02574 -0.00124 0.06582
O19 0.00246 0.01602 0.07003
O20 0.03063 0.04217 -0.06133
O21 -0.10101 0.09066 0.12235
O22 0.08786 -0.08452 -0.14169
O23 -0.11534 0.07363 -0.10480
O24 0.12890 -0.06261 0.13721
P1 0.20162 -0.12552 0.01695
V1 0.15298 -0.11483 -0.01031
Cu1 0.00124 0.00678 -0.01496
Cu2 -0.00143 0.00508 0.01982
Cu3 -0.00576 -0.00571 0.00310
Cu4 0.00406 -0.00849 -0.02178
Cu5 0.01042 0.00015 -0.00003
Cu6 -0.00434 0.00829 0.00519
Cu7 0.00878 -0.00125 0.02117
Cu8 0.00499 0.01043 -0.01261
Cu9 0.00060 -0.00804 -0.00097
Cu10 -0.00160 -0.00660 -0.00017
Cu11 -0.00920 0.00188 -0.00407
Cu12 0.00460 -0.00640 -0.00081
Cu13 0.00045 0.00365 0.00365
Cu14 0.00571 0.00391 -0.00475
Cu15 -0.00530 -0.00134 -0.02247
Cu16 -0.00847 -0.00693 0.02241
Cu17 0.00663 -0.00108 -0.00152
Cu18 0.00049 -0.00931 -0.00618
As1 0.18587 -0.13527 -0.01582
As2 -0.17635 0.12611 0.01203
As3 -0.18752 0.11914 -0.01010
Ta1 -0.20483 0.15347 0.00715

strain zz -1%
b1 6×6×5 -0.24845807 265.26509736 265.01663929
b2 6×6×5 -0.82078023 271.83349595 271.01271572
b3 6×6×5 0.21683115 268.29790943 268.51474058
stress -1.4902 -1.2176 -3.2969 -0.1947 -0.0734 0.3583
O1 -0.02912 -0.05245 0.10973
O2 -0.01552 0.00549 -0.07283
O3 0.02796 0.03278 -0.09305
O4 0.00341 -0.03133 -0.07146
O5 0.01641 -0.00527 0.07485
O6 -0.09268 0.09279 0.17647
O7 0.12626 -0.07107 0.16083
O8 -0.11680 0.06495 -0.15622
O9 -0.01387 0.01869 0.07968
O10 0.04955 0.04381 -0.08624
O11 0.09890 -0.10088 -0.19003
O12 0.02153 0.01078 0.06351
O13 0.11862 -0.10862 -0.26322
O14 -0.14389 0.13135 0.17071
O15 0.16368 -0.07754 0.25497
O16 -0.16537 0.10202 -0.15425
O17 -0.00208 0.02948 0.06737
O18 -0.02224 0.00380 -0.06854
O19 -0.00032 -0.02286 -0.07261
O20 -0.02792 -0.04381 0.06329
O21 0.11223 -0.10095 -0.13738
O22 -0.10306 0.09811 0.16566
O23 0.12904 -0.08397 0.11896
O24 -0.14791 0.07156 -0.15866
P1 -0.22719 0.14209 -0.01532
V1 -0.17108 0.12814 0.01093
Cu1 -0.00074 -0.00673 0.01585
Cu2 0.00274 -0.00592 -0.02313
Cu3 0.00591 0.00538 -0.00345
Cu4 -0.00529 0.00969 0.02458
Cu5 -0.01097 -0.00038 -0.00075
Cu6 0.00474 -0.00858 -0.00530
Cu7 -0.01019 0.00197 -0.02354
Cu8 -0.00525 -0.01009 0.01238
Cu9 0.00063 0.00721 0.00435
Cu10 -0.00018 0.00739 0.00118
Cu11 0.00978 -0.00204 0.00532
Cu12 -0.00478 0.00660 0.00099
Cu13 -0.00188 -0.00257 -0.00562
Cu14 -0.00582 -0.00399 0.00348
Cu15 0.00688 0.00070 0.02599
Cu16 0.00830 0.00624 -0.02282
Cu17 -0.00751 0.00164 0.00110
Cu18 -0.00015 0.00898 0.00658
As1 -0.20651 0.14971 0.01923
As2 0.19605 -0.14075 -0.01394
As3 0.20829 -0.13363 0.00932
Ta1 0.22741 -0.16791 -0.00892

strain yz +2%
b1 6×6×5 -0.24872367 265.26509736 265.01637369
b2 6×6×5 -0.82082657 271.83349595 271.01266938
b3 6×6×5 0.21840914 268.29790943 268.51631857
stress -0.0711 0.0817 0.3126 1.2267 -0.6019 -0.1414
O1 0.02109 -0.16465 -0.05751
O2 -0.00187 0.03915 -0.04470
O3 -0.02291 0.12205 0.04766
O4 -0.03241 0.10713 0.02850
O5 0.00656 -0.04451 0.04745
O6 0.10211 -0.11417 -0.21202
O7 0.09247 -0.03784 0.21894
O8 -0.08954 0.06105 -0.20841
O9 0.03479 -0.11814 -0.03402
O10 0.01853 0.02477 -0.04703
O11 -0.11377 0.11924 0.22675
O12 -0.00308 -0.04294 0.04198
O13 -0.13627 0.18714 0.26887
O14 0.14034 -0.10898 -0.23243
O15 0.13067 -0.14253 0.26761
O16 -0.11442 -0.03653 -0.21186
O17 0.03151 -0.09829 -0.03093
O18 0.00391 0.04013 -0.04683
O19 -0.03918 0.12619 -0.02848
O20 0.00124 -0.02039 0.04929
O21 -0.11114 0.09741 0.19280
O22 0.11064 -0.12502 -0.23183
O23 0.10297 0.02228 0.19830
O24 -0.10033 0.06263 -0.23112
P1 0.01968 -0.09017 -0.35868
V1 0.00626 -0.11595 -0.33121
Cu1 0.00615 0.00442 -0.02347
Cu2 0.01523 0.02390 0.03630
Cu3 0.00050 -0.00876 0.03857
Cu4 -0.01225 -0.01702 -0.05018
Cu5 -0.00025 0.00959 0.00159
Cu6 0.01040 -0.03148 0.01687
Cu7 0.00031 0.00760 -0.03366
Cu8 0.01842 0.00845 0.04335
Cu9 -0.00460 -0.00901 0.03028
Cu10 0.00401 -0.02317 -0.04084
Cu11 0.00538 0.00140 0.00310
Cu12 -0.00830 0.02751 -0.01618
Cu13 -0.00234 0.00346 -0.04184
Cu14 -0.00015 0.01689 0.04456
Cu15 -0.00246 -0.01327 0.03529
Cu16 -0.01142 -0.00852 -0.05578
Cu17 -0.00398 0.00605 0.00185
Cu18 -0.00574 0.00166 -0.01273
As1 0.01894 -0.05563 -0.35762
As2 -0.02215 0.04231 0.33644
As3 -0.03324 0.10254 0.34926
Ta1 -0.03028 0.16198 0.41374

strain yz -2%
b1 6×6×5 -0.25005292 265.26509736 265.01504444
b2 6×6×5 -0.81958132 271.83349595 271.01391463
b3 6×6×5 0.21549892 268.29790943 268.51340835
stress 0.0391 -0.1554 -0.4148 -1.2613 0.6282 0.1648
O1 -0.02427 0.16079 0.06421
O2 0.01224 -0.03591 0.04757
O3 0.02610 -0.11869 -0.05708
O4 0.03282 -0.10142 -0.03783
O5 -0.01708 0.04171 -0.05002
O6 -0.11526 0.12352 0.23690
O7 -0.08141 0.02794 -0.21600
O8 0.07854 -0.05010 0.20474
O9 -0.03393 0.11039 0.03988
O10 -0.01315 -0.02062 0.05460
O11 0.12827 -0.12874 -0.25288
O12 0.00125 0.04373 -0.04648
O13 0.14791 -0.19551 -0.28898
O14 -0.15346 0.11364 0.25240
O15 -0.12126 0.13031 -0.27314
O16 0.10397 0.04132 0.21465
O17 -0.03129 0.09292 0.03993
O18 0.00769 -0.03711 0.04976
O19 0.03770 -0.12899 0.02018
O20 -0.00505 0.01678 -0.05920
O21 0.12104 -0.10124 -0.20903
O22 -0.12467 0.13501 0.25863
O23 -0.09370 -0.02826 -0.20207
O24 0.08850 -0.05061 0.22915
P1 -0.03260 0.09910 0.36924
V1 -0.01737 0.11820 0.33479
Cu1 -0.00597 -0.00449 0.02310
Cu2 -0.01695 -0.02305 -0.03565
Cu3 -0.00029 0.00935 -0.03901
Cu4 0.01280 0.01786 0.05099
Cu5 0.00042 -0.00886 -0.00173
Cu6 -0.01014 0.02892 -0.01697
Cu7 0.00041 -0.00806 0.03459
Cu8 -0.01847 -0.01147 -0.04038
Cu9 0.00415 0.00904 -0.03033
Cu10 -0.00347 0.02353 0.03993
Cu11 -0.00532 -0.00143 -0.00238
Cu12 0.00873 -0.02524 0.01724
Cu13 0.00309 -0.00430 0.04182
Cu14 -0.00052 -0.01782 -0.04352
Cu15 0.00193 0.01398 -0.03652
Cu16 0.01008 0.01428 0.05683
Cu17 0.00312 -0.00537 -0.00272
Cu18 0.00475 -0.00160 0.01471
As1 -0.02828 0.06564 0.36534
As2 0.03045 -0.05220 -0.34192
As3 0.04210 -0.11179 -0.35870
Ta1 0.04584 -0.16508 -0.41866

strain xz +2%
b1 6×6×5 -0.24935589 265.26509736 265.01574148
b2 6×6×5 -0.82123965 271.83349595 271.01225629
b3 6×6×5 0.21534434 268.29790943 268.51325377
stress 0.0798 -0.2035 0.0475 -0.6130 1.6492 -0.0197
O1 -0.04456 0.02610 0.07964
O2 0.11330 -0.01084 0.02930
O3 0.04673 -0.03029 -0.06916
O4 0.05410 -0.02962 -0.04636
O5 -0.12930 0.00696 -0.02257
O6 -0.15036 0.11419 0.28896
O7 -0.18954 0.08207 -0.29371
O8 0.17888 -0.07743 0.27821
O9 -0.04798 0.02525 0.05937
O10 0.18330 0.03176 0.04998
O11 0.13361 -0.12611 -0.30086
O12 -0.13408 0.00370 0.02565
O13 0.23425 -0.14996 -0.35828
O14 -0.04187 0.16706 0.30346
O15 -0.30860 0.11007 -0.41060
O16 0.19217 -0.09368 0.30427
O17 -0.04991 0.02063 0.04225
O18 0.12906 0.00130 0.04033
O19 0.05581 -0.02638 -0.03117
O20 -0.11600 -0.01640 -0.06471
O21 0.03960 -0.14446 -0.27006
O22 -0.11723 0.12803 0.30253
O23 -0.16605 0.07270 -0.26500
O24 0.22237 -0.07769 0.34738
P1 0.09334 0.03722 0.55447
V1 0.13798 0.04491 0.45563
Cu1 0.01589 0.01225 0.07012
Cu2 0.00714 -0.01950 -0.07282
Cu3 -0.02191 -0.01786 -0.06575
Cu4 -0.00169 0.01804 0.07032
Cu5 -0.01235 0.00141 -0.00204
Cu6 0.00548 0.00325 -0.00642
Cu7 0.00690 0.01313 0.05875
Cu8 -0.00206 0.00652 -0.05183
Cu9 -0.00783 -0.00730 -0.05899
Cu10 -0.00494 0.01322 0.05767
Cu11 0.03382 0.00372 -0.01560
Cu12 -0.01006 -0.00717 0.00345
Cu13 0.01683 0.00379 0.05075
Cu14 0.00282 -0.00126 -0.04696
Cu15 -0.01637 -0.01596 -0.03369
Cu16 0.00368 -0.00920 0.03815
Cu17 -0.03258 -0.00576 0.01312
Cu18 -0.00262 -0.00127 0.00446
As1 0.06600 0.02865 0.50095
As2 -0.04192 -0.01887 -0.47729
As3 -0.11344 -0.03927 -0.52030
Ta1 -0.20981 -0.04964 -0.54500

strain xz -2%
b1 6×6×5 -0.24953871 265.26509736 265.01555865
b2 6×6×5 -0.81900846 271.83349595 271.01448749
b3 6×6×5 0.21815303 268.29790943 268.51606246
stress -0.2055 0.1552 -0.2202 0.6171 -1.6922 0.0350
O1 0.04512 -0.03299 -0.07501
O2 -0.10665 0.01453 -0.04078
O3 -0.04678 0.03816 0.06580
O4 -0.05477 0.04076 0.04450
O5 0.12292 -0.01035 0.03478
O6 0.13123 -0.10221 -0.27327
O7 0.21284 -0.09761 0.33137
O8 -0.20071 0.09152 -0.31515
O9 0.04806 -0.03665 -0.05904
O10 -0.17985 -0.02885 -0.05888
O11 -0.11480 0.11360 0.28523
O12 0.13717 -0.00187 -0.01295
O13 -0.21499 0.13947 0.35007
O14 0.03004 -0.15181 -0.29772
O15 0.33159 -0.12303 0.44386
O16 -0.20996 0.11023 -0.33223
O17 0.05115 -0.03145 -0.04145
O18 -0.12203 0.00108 -0.05282
O19 -0.05620 0.02778 0.03095
O20 0.11605 0.01421 0.07542
O21 -0.03043 0.13202 0.26898
O22 0.09771 -0.11577 -0.28943
O23 0.18127 -0.08785 0.28820
O24 -0.24718 0.09185 -0.38610
P1 -0.12426 -0.01874 -0.56559
V1 -0.15257 -0.03022 -0.46153
Cu1 -0.02148 -0.01383 -0.07212
Cu2 -0.00743 0.01786 0.07030
Cu3 0.02528 0.01888 0.06598
Cu4 0.00198 -0.01592 -0.06734
Cu5 0.01152 -0.00207 0.00035
Cu6 -0.00503 -0.00428 0.00642
Cu7 -0.00853 -0.01388 -0.05958
Cu8 0.00092 -0.00701 0.05115
Cu9 0.00926 0.00900 0.05734
Cu10 0.00681 -0.01376 -0.05788
Cu11 -0.03005 -0.00287 0.01689
Cu12 0.00958 0.00827 -0.00257
Cu13 -0.01632 -0.00595 -0.04878
Cu14 -0.00540 0.00242 0.04868
Cu15 0.01628 0.01727 0.03272
Cu16 -0.00376 0.00896 -0.03781
Cu17 0.02852 0.00480 -0.01455
Cu18 0.00194 0.00035 -0.00376
As1 -0.09184 -0.01398 -0.50776
As2 0.06603 0.00435 0.48292
As3 0.13909 0.02521 0.53259
Ta1 0.22864 0.03034 0.54959

strain xy +2%
b1 6×6×5 -0.24830757 265.26509736 265.01678979
b2 6×6×5 -0.82033654 271.83349595 271.01315940
b3 6×6×5 0.21732277 268.29790943 268.51523220
stress 0.4088 -0.3271 -0.6933 -0.1486 -0.0231 0.9608
O1 0.01660 0.09398 0.03197
O2 -0.27111 -0.15564 0.01847
O3 -0.02313 -0.06572 -0.03572
O4 -0.05042 -0.04541 -0.02246
O5 0.27168 0.14615 -0.01984
O6 -0.07693 0.07265 0.10923
O7 0.07387 -0.04293 0.07473
O8 -0.06844 0.04971 -0.06959
O9 0.05218 0.01063 0.03006
O10 -0.19101 -0.08287 0.05389
O11 0.08865 -0.07829 -0.12201
O12 0.34669 0.22731 -0.02952
O13 0.08510 -0.10855 -0.13563
O14 -0.09791 0.08057 0.11436
O15 0.07654 -0.09029 0.09118
O16 -0.10250 0.03823 -0.05785
O17 0.04870 0.04018 0.01786
O18 -0.28184 -0.16009 0.02903
O19 -0.12018 -0.00914 -0.02965
O20 0.17803 0.07567 -0.04121
O21 0.08062 -0.08024 -0.10431
O22 -0.08286 0.08145 0.11904
O23 0.09158 -0.03734 0.05180
O24 -0.09051 0.06331 -0.07490
P1 -0.39192 -0.03283 0.01721
V1 -0.26395 0.06394 0.02763
Cu1 0.00498 -0.02490 0.01558
Cu2 -0.01292 -0.03814 0.00867
Cu3 0.00547 0.03090 -0.01282
Cu4 0.01043 0.04064 -0.00474
Cu5 0.00373 0.00261 0.00343
Cu6 0.00397 -0.00940 0.00481
Cu7 -0.01136 -0.02675 0.01196
Cu8 -0.00875 -0.04684 0.01500
Cu9 -0.01300 0.04365 -0.02358
Cu10 0.03072 0.01272 -0.02409
Cu11 0.00018 -0.00195 0.00581
Cu12 -0.00527 0.00825 -0.00755
Cu13 0.02001 -0.03444 0.02219
Cu14 -0.03190 -0.02326 0.02843
Cu15 0.00545 0.03361 -0.01402
Cu16 0.00952 0.04180 -0.01784
Cu17 -0.00383 -0.00302 -0.00014
Cu18 -0.00039 0.00149 -0.00028
As1 -0.36799 0.01767 0.01320
As2 0.35769 -0.00477 -0.00942
As3 0.37768 0.02835 -0.02376
Ta1 0.32804 -0.10263 -0.03462

strain xy -2%
b1 6×6×5 -0.25065629 265.26509736 265.01444107
b2 6×6×5 -0.81994003 271.83349595 271.01355592
b3 6×6×5 0.21641783 268.29790943 268.51432726
stress -0.4466 0.2918 0.6716 0.1577 0.0312 -0.9902
O1 -0.01607 -0.09639 -0.03256
O2 0.30124 0.16593 -0.01680
O3 0.02328 0.07117 0.03518
O4 0.05172 0.05613 0.02283
O5 -0.30150 -0.15641 0.01884
O6 0.07328 -0.07078 -0.09608
O7 -0.07076 0.03937 -0.06449
O8 0.06578 -0.04657 0.05942
O9 -0.05348 -0.02001 -0.03156
O10 0.20625 0.08375 -0.05488
O11 -0.08473 0.07653 0.10824
O12 -0.37305 -0.23900 0.02867
O13 -0.08477 0.10906 0.12729
O14 0.09433 -0.08193 -0.10358
O15 -0.07966 0.09009 -0.08894
O16 0.10064 -0.03408 0.05198
O17 -0.04934 -0.05049 -0.01883
O18 0.31512 0.17209 -0.02905
O19 0.12364 0.01263 0.03019
O20 -0.19299 -0.07860 0.04098
O21 -0.07891 0.08129 0.09513
O22 0.07826 -0.07889 -0.10445
O23 -0.08994 0.03247 -0.04611
O24 0.08761 -0.06055 0.06585
P1 0.41250 0.04425 -0.01572
V1 0.27106 -0.05896 -0.02967
Cu1 -0.00399 0.02439 -0.01639
Cu2 0.01189 0.03837 -0.00850
Cu3 -0.00552 -0.03023 0.01334
Cu4 -0.00972 -0.04001 0.00483
Cu5 -0.00352 -0.00282 -0.00353
Cu6 -0.00428 0.01017 -0.00485
Cu7 0.01224 0.02669 -0.01227
Cu8 0.00687 0.04729 -0.01470
Cu9 0.01372 -0.04427 0.02517
Cu10 -0.03036 -0.01344 0.02236
Cu11 -0.00096 0.00184 -0.00511
Cu12 0.00618 -0.00905 0.00807
Cu13 -0.02097 0.03437 -0.02326
Cu14 0.03036 0.02480 -0.02653
Cu15 -0.00606 -0.03317 0.01449
Cu16 -0.00834 -0.04248 0.01727
Cu17 0.00429 0.00319 -0.00056
Cu18 0.00062 -0.00271 0.00113
As1 0.38562 -0.00886 -0.01303
As2 -0.37608 -0.00422 0.00957
As3 -0.39751 -0.03972 0.02402
Ta1 -0.33401 0.09775 0.03661
```

A change of one cycle is a polarisation of one electron's charge times that vector over the volume. For the strain zz the phases change by -0.00193, 0.00127, -0.00001 over 2%. Multiplying by the unstrained vectors, dividing by 549.31 Å³ and by the strain, and taking 1 e/Å² as 16.022 C/m² gives -0.028, 0.015, 0.000 C/m² along x, y and z. Here and below a 3×6 matrix has the polarisation along x, y and z as rows and the strains xx, yy, zz, yz, xz and xy as columns. With the atoms held, and averaged over the symmetry, the piezoelectric tensor e in C/m² is:

```
 0.000   0.003  -0.028   0.005   0.010   0.013
 0.026  -0.012   0.015  -0.015  -0.005  -0.005
 0.000  -0.006   0.000   0.018  -0.018   0.006
```

Real atoms don't stay put. The strain's forces on them, Λ, shift them by Φ⁻¹Λ, where Φ is the force constants, and the Born charges turn those shifts into a polarisation. The shifts, in Å for a strain of 1, are the following for one atom of each site, along x, y and z:

| Site | xx | yy | zz | yz | xz | xy |
| --- | --- | --- | --- | --- | --- | --- |
| O1 | -1.13 0.43 -1.16 | -1.01 1.74 -2.37 | -2.00 0.82 -3.60 | 2.13 -0.79 1.84 | -1.26 0.19 -1.25 | 0.67 0.05 0.62 |
| O2 | -1.49 -0.47 1.44 | -0.11 0.64 0.75 | 0.01 0.17 1.95 | 0.02 -0.44 -0.77 | 0.55 -0.22 -0.04 | -0.51 -0.66 -0.09 |
| O3 | 0.10 0.02 0.65 | 0.65 -1.67 1.99 | 1.04 -0.31 2.54 | -1.72 0.61 -1.52 | 0.94 0.10 0.90 | -0.58 -0.12 -0.47 |
| O4 | 0.38 0.08 0.09 | -0.48 -2.07 0.59 | 0.05 0.03 0.58 | -0.43 0.51 -0.19 | 0.22 -0.13 -0.02 | -0.07 0.05 -0.04 |
| O5 | 1.62 0.41 -1.42 | 0.00 -0.34 -0.77 | 0.29 -0.24 -1.51 | 0.03 0.20 0.50 | -0.73 0.55 0.52 | 0.51 0.53 0.05 |
| O6 | -0.47 -0.62 0.75 | -0.25 -0.63 0.34 | -0.38 -1.18 0.00 | 0.13 -0.69 -0.95 | 0.21 0.27 0.92 | -0.26 0.29 0.03 |
| O7 | -0.86 -0.42 -0.34 | -0.55 -1.02 0.16 | -0.63 -0.20 -0.87 | -0.11 0.41 1.02 | -0.48 -0.32 -0.96 | 0.29 -0.02 0.13 |
| O8 | 0.95 0.54 0.31 | 0.43 0.69 -0.25 | 1.15 0.49 0.68 | 0.04 -0.30 -0.96 | 0.61 0.11 1.02 | -0.36 0.00 -0.07 |
| O9 | 0.15 -0.86 -0.03 | 0.76 0.59 0.05 | 0.53 -1.24 -1.31 | 0.34 0.54 -0.19 | 0.17 -0.88 0.32 | 0.09 0.34 -0.15 |
| O10 | -0.84 -1.37 0.47 | 0.55 -1.91 -1.12 | -0.03 -1.65 0.64 | -0.27 0.68 0.93 | 0.76 -0.81 -0.89 | -0.48 -0.04 0.58 |
| O11 | 0.75 0.79 -0.82 | 0.23 0.73 -0.52 | 0.31 1.00 -0.17 | 0.03 0.55 0.96 | -0.47 -0.32 -0.78 | 0.32 -0.26 -0.01 |
| O12 | 1.58 0.64 -1.36 | 0.40 0.70 -0.59 | 0.15 0.49 -1.87 | -0.95 -0.11 0.67 | -0.13 0.58 -0.11 | 0.17 0.60 0.03 |
| O13 | 0.19 1.45 -1.02 | 0.61 1.95 -0.24 | 0.71 2.17 0.14 | -0.73 0.00 1.08 | 0.24 0.51 -1.07 | 0.01 -0.54 -0.06 |
| O14 | 0.42 -0.93 0.43 | 0.78 -0.07 -0.72 | 0.71 -0.96 0.06 | 0.25 -0.31 -0.10 | 0.69 0.42 0.44 | -0.25 0.32 0.38 |
| O15 | -0.60 0.22 -0.60 | -0.04 1.62 0.12 | -0.64 0.20 -0.99 | -1.00 -1.16 1.13 | -0.45 0.90 -1.18 | 0.05 -0.70 0.05 |
| O16 | 0.79 0.18 -0.36 | 0.93 0.27 -1.45 | 1.24 0.63 -1.05 | -0.20 -1.21 -0.02 | 0.31 0.15 0.46 | -0.48 -0.21 0.24 |
| O17 | -0.68 -0.05 -0.26 | 0.53 2.04 -0.71 | 0.05 -0.02 -0.98 | 0.16 -0.61 -0.04 | 0.05 0.08 0.40 | 0.05 -0.10 0.03 |
| O18 | -1.76 -0.73 1.04 | -0.53 -0.66 0.63 | -0.45 -0.45 2.02 | 1.27 0.06 -0.50 | -0.02 -0.77 -0.19 | -0.25 -0.43 0.01 |
| O19 | 0.12 0.81 0.10 | -0.79 -0.41 0.10 | -0.23 1.12 1.13 | -0.33 -0.37 0.37 | -0.20 0.66 -0.71 | -0.31 -0.22 0.09 |
| O20 | 0.88 1.20 -0.36 | -0.77 1.87 1.00 | -0.29 1.39 -0.30 | -0.04 -0.51 -0.78 | -0.45 0.66 0.80 | 0.65 -0.02 -0.60 |
| O21 | -0.42 0.83 -0.30 | -0.74 0.29 0.80 | -0.66 0.92 0.62 | -0.34 0.36 -0.08 | -0.52 -0.13 -0.30 | 0.37 -0.30 -0.49 |
| O22 | -0.16 -1.49 1.09 | -0.43 -1.62 0.43 | -0.61 -2.40 0.19 | 0.95 0.40 -1.03 | -0.02 -0.56 0.86 | -0.05 0.54 0.11 |
| O23 | -1.01 -0.23 0.21 | -0.86 -0.40 1.37 | -1.21 -0.54 0.72 | -0.13 0.94 -0.11 | -0.24 0.06 -0.34 | 0.52 0.03 -0.21 |
| O24 | 0.21 -0.65 0.65 | -0.01 -1.63 0.00 | 0.68 -0.58 0.79 | 1.16 1.14 -1.08 | 0.03 -1.25 1.08 | -0.14 0.81 -0.10 |
| P1 | 0.36 0.62 -0.69 | 0.17 0.98 -0.06 | 0.14 0.94 -0.32 | -0.73 -0.48 0.64 | -0.07 0.66 -0.57 | -0.11 -0.21 -0.01 |
| V1 | -0.07 -0.01 0.08 | -0.14 -0.05 1.13 | 0.29 -0.24 0.78 | -0.39 0.27 -0.74 | 0.03 0.17 0.52 | 0.15 -0.07 -0.37 |
| Cu1 | 0.64 0.00 0.08 | -0.17 -0.37 0.05 | -0.06 -0.52 -0.85 | 0.08 0.14 -0.30 | -0.06 0.18 0.48 | -0.03 -0.20 0.10 |
| Cu2 | 0.02 -0.43 -0.24 | -0.24 -0.24 -0.73 | -0.28 -0.26 -1.48 | 0.73 0.14 1.13 | -0.11 -0.01 -1.02 | -0.19 -0.55 0.44 |
| Cu3 | -0.37 0.05 -0.37 | 0.54 0.22 -0.14 | 0.52 0.33 0.63 | 0.26 -0.31 0.39 | -0.13 -0.37 -0.56 | 0.09 0.41 -0.10 |
| Cu4 | 0.16 0.43 0.33 | 0.03 -0.01 0.48 | 0.40 0.52 0.99 | -0.54 0.05 -1.08 | 0.12 -0.08 1.01 | 0.16 0.38 -0.28 |
| Cu5 | 0.17 0.06 0.64 | 0.17 -0.04 0.38 | 0.29 0.33 0.70 | 0.13 0.49 0.14 | 0.01 0.41 -0.18 | 0.03 0.15 0.11 |
| Cu6 | 0.29 0.38 0.54 | -0.07 0.22 0.36 | 0.05 0.27 1.21 | 0.24 0.36 -0.28 | 0.18 0.07 0.05 | 0.11 0.03 0.01 |
| Cu7 | -0.10 0.36 0.37 | -0.71 -0.01 0.64 | -0.58 0.14 0.25 | 0.03 -0.10 -0.88 | -0.02 0.52 0.85 | -0.12 -0.39 -0.16 |
| Cu8 | 0.81 -0.18 -0.16 | 0.00 0.48 0.23 | 0.39 -0.36 -1.08 | 0.09 -0.08 0.55 | 0.08 0.10 -0.55 | -0.32 -0.50 0.05 |
| Cu9 | -0.84 -0.45 0.53 | -0.07 -0.17 0.47 | -0.59 0.24 1.19 | 0.00 0.01 -0.56 | -0.11 -0.23 -0.14 | 0.08 0.44 -0.31 |
| Cu10 | -0.18 0.28 -0.51 | 0.01 -0.39 -0.73 | 0.50 0.34 -0.55 | -0.26 -0.73 0.19 | 0.21 0.18 0.07 | 0.26 0.04 0.19 |
| Cu11 | -0.52 -0.14 0.20 | -0.53 -0.30 0.55 | -0.79 -0.47 -0.36 | -0.06 -0.09 -0.26 | 0.02 0.07 0.30 | 0.09 -0.07 -0.21 |
| Cu12 | -0.60 -0.40 -0.71 | 0.06 -0.35 -0.47 | 0.21 0.10 -1.10 | -0.24 -0.40 0.29 | -0.29 -0.14 -0.16 | -0.21 -0.20 -0.05 |
| Cu13 | 0.62 0.44 -0.27 | 0.09 0.02 -0.50 | 0.55 -0.25 -0.50 | 0.08 0.02 0.27 | 0.14 0.26 0.34 | 0.03 -0.26 0.19 |
| Cu14 | 0.11 -0.25 0.34 | 0.00 0.36 0.62 | -0.53 -0.29 0.10 | 0.02 0.51 -0.27 | -0.08 -0.10 0.15 | -0.26 -0.24 -0.10 |
| Cu15 | 0.11 -0.43 -0.19 | 0.92 -0.27 -1.01 | 0.42 -0.30 -0.15 | -0.03 -0.12 0.88 | -0.18 -0.66 -0.64 | 0.19 0.55 0.21 |
| Cu16 | -0.57 -0.16 0.39 | -0.17 -0.80 0.05 | 0.11 -0.02 1.14 | 0.07 0.13 -0.46 | -0.10 -0.15 0.18 | 0.19 0.50 -0.05 |
| Cu17 | 0.55 0.08 -0.22 | 0.56 0.95 -0.24 | 0.60 0.33 0.29 | 0.11 0.34 0.36 | -0.07 -0.04 -0.28 | 0.02 -0.01 0.16 |
| Cu18 | 1.04 0.23 0.24 | 0.47 -0.01 0.26 | -0.39 -0.33 0.08 | -0.88 -0.18 -0.32 | 0.60 0.10 0.28 | -0.15 0.00 -0.19 |
| As1 | 0.43 -0.10 -0.75 | -0.01 -0.63 -0.09 | 0.28 -0.14 -0.58 | 0.06 0.42 0.46 | -0.37 -0.13 -0.17 | 0.09 0.12 0.01 |
| As2 | -0.33 0.13 0.72 | 0.01 0.61 -0.02 | -0.06 0.17 0.49 | -0.04 -0.54 -0.53 | 0.35 0.12 0.37 | -0.11 -0.17 0.00 |
| As3 | -0.44 -0.66 0.68 | -0.25 -0.92 0.21 | -0.36 -1.03 0.38 | 0.90 0.69 -0.47 | -0.07 -0.89 0.25 | 0.07 0.34 -0.02 |
| Ta1 | -0.03 0.37 -0.23 | -0.01 0.02 -1.03 | -0.91 0.82 -0.66 | 0.11 -0.44 0.65 | 0.10 0.12 -0.45 | 0.02 -0.04 0.34 |

They add this to e, in C/m²:

```
 0.060   0.044  -0.029  -0.027   0.023   0.001
 0.012  -0.034   0.050   0.006  -0.005  -0.003
 0.066   0.054   0.074  -0.038   0.032  -0.017
```

So the whole tensor is:

```
 0.060   0.047  -0.057  -0.021   0.033   0.015
 0.038  -0.045   0.064  -0.009  -0.010  -0.008
 0.066   0.049   0.074  -0.020   0.015  -0.011
```

Its largest entry has a size of 0.07 ± 0.01 C/m². Worked out again, it changes by 0.001 with every frequency raised by 0.12%, as the tests moved the first frozen mode, with its noise added in quadrature.

The same shifts lower the elastic constants by ΛᵀΦ⁻¹Λ/V, from a mean of 286.4 GPa for C₁₁, C₂₂ and C₃₃ with the atoms held to 156.2. At zero field, in GPa, they are:

```
148.6   60.5   99.4    4.5    6.7   -4.9
 60.5  112.3   87.4   15.4   -6.3  -17.0
 99.4   87.4  207.8   15.0    0.6  -11.6
  4.5   15.4   15.0   25.5    4.3   -2.3
  6.7   -6.3    0.6    4.3   26.2    4.4
 -4.9  -17.0  -11.6   -2.3    4.4   18.8
```

The response to a stress is d = e C⁻¹, in pC/N:

```
 0.48   1.28  -0.89  -1.33   1.53   0.99
 0.36  -1.25   0.61   0.02  -0.65  -0.92
 0.15   0.36   0.20  -1.33   0.89  -0.47
```

Over all directions, the largest longitudinal coefficient, the charge on two faces for a force across them, is 1.4 ± 0.1 pC/N, along (0.20, -0.92, 0.34). Worked out again, it changes by 0.02 with every frequency raised by 0.12%, as the tests moved the first frozen mode, with its noise added in quadrature. The strained cells' mesh, cutoff and step weren't tested, and aren't in these error bars. In Kelvin's form, which doubles the shear constants, the lowest eigenvalue of the elastic constants is 28.3 GPa.

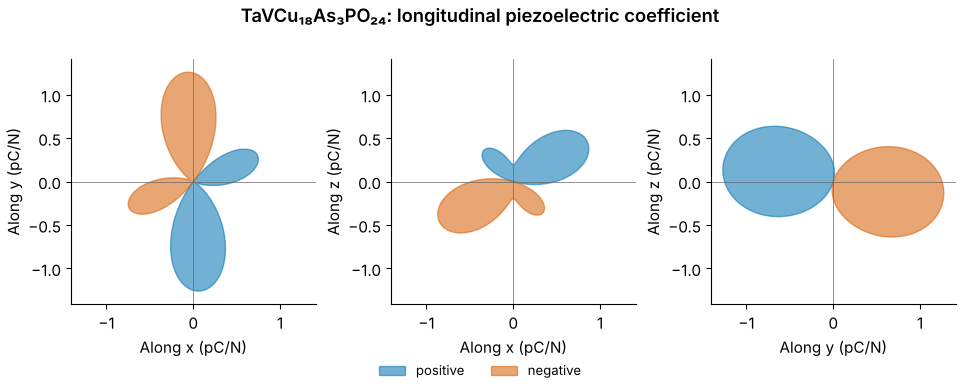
The longitudinal piezoelectric coefficient of polymorph S51 of TaVCu18As3PO24 in the three Cartesian planes. The distance from the centre is its size along that direction, and the colour its sign. A plane that looks empty has almost none.

## Polarisation

The point group 1 is polar. A polarisation has a meaning only against a non-polar reference, and the nearest centrosymmetric arrangement that was found in this cell needs an atom to move by 2.38 Å, so none is given.

## Second harmonics

The second-harmonic coefficients weren't calculated in this log, since third-order perturbation theory hadn't yet been run for this cell.

The error bars are numerical, and rounded up. They leave out the functional's own error, which is usually the larger, and all effects of temperature.

These are this log's own runs. The modes and the unstrained crystal's tensors are from those of the earlier logs, whose wall times name their builds.

```
Our DFT code, r²SCAN+rVV10, the stress and forces of a strained cell: 48 atoms (P1 at rest), 6×6×5 k-points, 500 eV, 115 s (median of 12 runs) on one NVIDIA H100 GPU
```

## Limits

All values are at 0 K, for a single domain.
